# Inelastic neutron scattering: Ta4Se3O19, polymorph S1

The nominal charges in Ta4Se3O19 are Ta +5, Se +6 and O -2.

The phonons here are calculated in the learned interatomic potential that was used for the structure search.

A neutron that creates a phonon loses that phonon's energy, so the scattering at each momentum transfer Q maps the spectrum. For one mode of angular frequency ω and eigenvector e, the strength is |Σ b·exp(−Q·U·Q/2)·(Q·e)/√m|²·(n + 1)·ħ/(2ω). Σ runs over the primitive cell's N atoms, b is the natural element's coherent scattering length in pymatgen's table, U the atom's mean square displacement, m its mass and n the mode's occupation. The dynamical matrix is taken at Q with the atoms' positions in its phases, so e already holds the phase factor through which the atoms interfere. S(Q, E) is the sum of the strengths in an energy bin, averaged over the directions of Q, and divided by N and by the bin's width. Modes under 0.1 THz are left out.

## Polymorph S1

The phonons are the learned potential's, from a supercell of 3042 atoms. In each of 40 shells of Q, 0.25 1/Å thick, 100 vectors were drawn at random. The table gives S(Q, E) in thousandths of fm² per meV and atom, averaged over ranges of Q in 1/Å. Empty rows are skipped. Below the optical modes the scattering comes from few of the vectors, and is the least sure. Warming fills the low modes, but its thermal factor also weakens every one-phonon line, so the warm spectrum can lie under the cold one at high energies.

| Energy (meV) | 20 K, Q 0 to 2 | 20 K, Q 2 to 4 | 20 K, Q 4 to 6 | 20 K, Q 6 to 8 | 20 K, Q 8 to 10 | 300 K, Q 2 to 10 |
| --- | --- | --- | --- | --- | --- | --- |
| 0.0 to 2.6 | 1.2 | 6.4 | 12.5 | 9.8 | 29.0 | 107.0 |
| 2.6 to 5.2 | 1.3 | 9.6 | 25.6 | 48.2 | 64.0 | 158.6 |
| 5.2 to 7.8 | 3.2 | 29.4 | 86.3 | 155.2 | 215.2 | 341.6 |
| 7.8 to 10.4 | 4.3 | 26.2 | 95.6 | 173.4 | 201.9 | 222.2 |
| 10.4 to 13.1 | 2.8 | 22.4 | 65.3 | 109.3 | 154.0 | 146.1 |
| 13.1 to 15.7 | 2.7 | 25.7 | 70.4 | 118.1 | 171.3 | 132.8 |
| 15.7 to 18.3 | 2.7 | 25.5 | 69.5 | 114.9 | 172.0 | 117.1 |
| 18.3 to 20.9 | 2.9 | 24.8 | 65.7 | 108.4 | 159.2 | 98.5 |
| 20.9 to 23.5 | 2.9 | 22.4 | 59.6 | 98.3 | 143.5 | 83.7 |
| 23.5 to 26.1 | 2.0 | 19.1 | 48.1 | 84.6 | 123.2 | 70.1 |
| 26.1 to 28.7 | 1.8 | 16.8 | 43.0 | 75.3 | 110.2 | 60.7 |
| 28.7 to 31.3 | 1.1 | 10.5 | 30.1 | 50.0 | 75.0 | 40.3 |
| 31.3 to 33.9 | 1.3 | 11.5 | 29.6 | 50.3 | 74.9 | 38.9 |
| 33.9 to 36.5 | 1.2 | 11.1 | 28.5 | 47.6 | 71.4 | 36.7 |
| 36.5 to 39.2 | 1.6 | 12.9 | 34.6 | 58.3 | 87.8 | 43.4 |
| 39.2 to 41.8 | 1.4 | 10.8 | 27.7 | 49.7 | 71.4 | 34.8 |
| 41.8 to 44.4 | 1.6 | 10.4 | 28.3 | 50.1 | 73.8 | 34.0 |
| 44.4 to 47.0 | 1.4 | 7.7 | 18.9 | 35.5 | 54.3 | 24.0 |
| 47.0 to 49.6 | 1.3 | 7.5 | 18.5 | 33.5 | 48.8 | 22.3 |
| 49.6 to 52.2 | 1.0 | 6.0 | 15.3 | 26.8 | 39.4 | 18.0 |
| 52.2 to 54.8 | 1.4 | 7.4 | 19.3 | 33.3 | 49.8 | 21.8 |
| 54.8 to 57.4 | 0.8 | 4.5 | 11.2 | 20.4 | 29.7 | 12.6 |
| 57.4 to 60.0 | 1.2 | 6.0 | 16.1 | 30.5 | 44.2 | 18.0 |
| 60.0 to 62.7 | 1.4 | 6.0 | 15.4 | 27.8 | 42.3 | 16.5 |
| 62.7 to 65.3 | 0.4 | 2.5 | 6.2 | 11.5 | 17.7 | 7.6 |
| 65.3 to 67.9 | 0.2 | 0.7 | 2.0 | 3.5 | 5.9 | 2.5 |
| 67.9 to 70.5 | 0.1 | 0.7 | 1.9 | 3.0 | 3.8 | 2.0 |
| 70.5 to 73.1 | 0.1 | 0.9 | 2.4 | 4.3 | 7.4 | 3.0 |
| 73.1 to 75.7 | 0.3 | 2.9 | 8.0 | 14.6 | 21.6 | 9.5 |
| 75.7 to 78.3 | 0.2 | 2.4 | 5.7 | 11.3 | 16.8 | 7.3 |
| 78.3 to 80.9 | 0.1 | 0.7 | 1.7 | 3.4 | 4.4 | 2.0 |
| 80.9 to 83.5 | 0.2 | 1.6 | 3.6 | 6.5 | 10.1 | 4.1 |
| 83.5 to 86.1 | 0.1 | 0.5 | 1.1 | 2.4 | 3.8 | 1.5 |
| 86.1 to 88.8 | 0.2 | 1.5 | 3.7 | 7.1 | 9.9 | 4.0 |
| 88.8 to 91.4 | 0.1 | 1.3 | 3.0 | 4.5 | 7.3 | 3.0 |
| 91.4 to 94.0 | 0.4 | 3.4 | 7.6 | 15.1 | 21.1 | 8.3 |
| 94.0 to 96.6 | 0.0 | 0.1 | 0.2 | 0.5 | 0.6 | 0.2 |
| 96.6 to 99.2 | 0.0 | 0.0 | 0.1 | 0.1 | 0.0 | 0.0 |
| 99.2 to 101.8 | 0.1 | 0.7 | 1.7 | 3.8 | 5.1 | 2.1 |
| 101.8 to 104.4 | 0.2 | 1.5 | 3.3 | 5.5 | 9.1 | 3.7 |
| 104.4 to 107.0 | 0.2 | 1.5 | 3.3 | 6.0 | 8.5 | 3.7 |
| 107.0 to 109.6 | 0.3 | 1.8 | 3.8 | 8.4 | 10.4 | 4.6 |
| 109.6 to 112.3 | 0.4 | 1.9 | 4.4 | 8.6 | 13.1 | 5.0 |
| 112.3 to 114.9 | 0.4 | 1.5 | 3.9 | 7.7 | 11.4 | 4.5 |
| 114.9 to 117.5 | 0.4 | 1.7 | 4.2 | 8.4 | 12.1 | 4.7 |
| 117.5 to 120.1 | 0.2 | 1.0 | 2.6 | 4.5 | 6.7 | 2.7 |
| 120.1 to 122.7 | 0.4 | 1.5 | 3.9 | 6.5 | 10.2 | 4.2 |
| 122.7 to 125.3 | 0.6 | 2.0 | 4.8 | 10.3 | 14.5 | 5.9 |
| 125.3 to 127.9 | 0.3 | 1.6 | 3.2 | 6.6 | 9.2 | 3.8 |
| 127.9 to 130.5 | 0.0 | 0.1 | 0.2 | 0.3 | 0.6 | 0.2 |
| 193.2 to 195.8 | 0.1 | 1.4 | 2.2 | 3.0 | 6.1 | 1.0 |
| 195.8 to 198.4 | 0.0 | 0.0 | 0.0 | 0.0 | 0.0 | 0.0 |

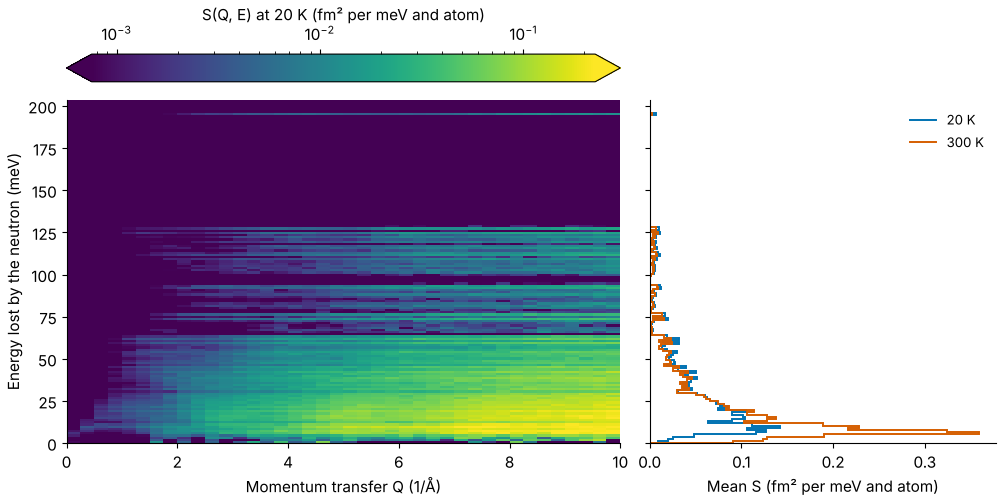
The coherent one-phonon scattering by a powder of S1 at 20 K (left, on a logarithmic scale), and its mean over Q from 2 to 10 1/Å at two temperatures (right). The speckle comes from sampling 100 vectors in each shell of Q.

These are the peaks of the mean spectrum at 20 K. A peak is a bin, 1.31 meV wide, that stands over three combined standard errors above the dip between it and any higher one. The search starts after the first bin that lies wholly above 0.1 THz, and at most the ten highest are listed.

| Energy (meV) | THz | S (fm² per meV and atom) | Standard error of S over ten batches of directions |
| --- | --- | --- | --- |
| 7.2 | 1.74 | 0.1270 | ±0.0023 |
| 9.8 | 2.37 | 0.1426 | ±0.0033 |
| 15.0 | 3.63 | 0.1035 | ±0.0014 |
| 18.9 | 4.58 | 0.1047 | ±0.0019 |
| 21.5 | 5.21 | 0.0857 | ±0.0012 |
| 32.0 | 7.73 | 0.0458 | ±0.0008 |
| 34.6 | 8.36 | 0.0434 | ±0.0010 |
| 38.5 | 9.31 | 0.0519 | ±0.0009 |
| 42.4 | 10.26 | 0.0500 | ±0.0009 |
| 45.0 | 10.89 | 0.0390 | ±0.0009 |

## Limits

As a test, six supercells were drawn from the harmonic phonons' own distribution of displacements, with zero-point motion. This is the rms force that the harmonic constants miss in them, as a share of the whole, at the first of 100, 300 and 600 K where it passes 40%. The test's supercell is smaller than the phonons', and has harmonic constants of its own. A large share need not shift an element's mean frequency much.

| T (K) | All atoms of S1 | O | Se | Ta |
| --- | --- | --- | --- | --- |
| 300 | 45% | 52% | 26% | 26% |

The bars cover the sampling alone. Incoherent scattering, absorption, scattering by several phonons and the modes' widths are left out, as is which Q and E an instrument can reach. With the force constants interpolated between the supercell's own wave vectors, S1 has imaginary modes down to 0.67i THz, which are left out of any sum that meets them. At q = (−1/14, −1/14, 1/14) in the conventional cell's reciprocal axes, interpolation gives 0.67i THz, and a supercell that holds that wave vector gives 0.44 THz. So that mode is an artefact of the interpolation. False softness tends to overstate the atoms' thermal motion, and makes other values that hang on the lowest modes less sure. In S1 45% of the rms force at 300 K isn't harmonic, so its values at that temperature and above are rough. No separate long-range electric term is added to the phonons, so the splitting of longitudinal from transverse optical modes is missing at Γ and rough near it. The potential has no spins, and magnetic scattering is left out.
